# Thermal expansion and heat capacity: Ca3Sc2Cr2S3F18, polymorph F1

The nominal charges in Ca3Sc2Cr2S3F18 are Ca +2, Sc +3, Cr +6, S -2 and F -1.

The phonons here are calculated in the learned interatomic potential that was used for the structure search.

A harmonic crystal doesn't expand. A real one does because its frequencies change with strain, so that straining it can lower the phonons' free energy at the cost of some elastic energy. Two routes are taken. The first expands to first order about the static structure, which gives every direction. The second finds the least of the free energy over several volumes, which also gives the bulk modulus against temperature, but it keeps the static shape of the cell at each volume. Neither includes the change of frequency that the phonons' own amplitudes bring.

Polymorph F1's values are those of ordering F1-1 (P1, 56 atoms) alone. It stands for 99% of the weight at 300 K, which is its own and that of any other orderings that weren't calculated and are assigned to it. It is periodic, so disorder among the sites isn't included.

## Polymorph F1

The ordering (P1, 56 atoms) was taken from DFT and relaxed again in the learned potential, since phonons need a structure at rest in the forces that are used. Its volume went from 14.464 to 14.567 Å³ per atom, a change of 0.7%, and the furthest that an atom moved within the cell was 0.066 Å. The conventional cell is then a = 6.423, b = 11.235 and c = 11.812 Å, with α = 75.3°, β = 82.0° and γ = 86.0°.

The force constants come from moving each of the 56 atoms of the primitive cell by ±0.02 Å along three axes, in a supercell of 2576 atoms whose shortest repeat is 36.3 Å. On a mesh of 10×6×6 wave vectors, which avoids Γ, the frequencies reach 19.75 THz and average 8.80 THz. The lowest is 0.32 THz, so none is imaginary.

The mesh's modes are spread as follows, per atom of the crystal. Each mode is divided among the elements by their shares of its kinetic energy.

| Frequency (THz) | All | F | S | Ca | Sc | Cr |
| --- | --- | --- | --- | --- | --- | --- |
| 0.00 to 0.66 | 0.0015 | 0.0007 | 0.0002 | 0.0002 | 0.0002 | 0.0002 |
| 0.66 to 1.32 | 0.0187 | 0.0064 | 0.0066 | 0.0021 | 0.0016 | 0.0019 |
| 1.32 to 1.98 | 0.0755 | 0.0217 | 0.0374 | 0.0062 | 0.0045 | 0.0057 |
| 1.98 to 2.63 | 0.0945 | 0.0474 | 0.0205 | 0.0110 | 0.0065 | 0.0092 |
| 2.63 to 3.29 | 0.1472 | 0.0822 | 0.0324 | 0.0158 | 0.0080 | 0.0089 |
| 3.29 to 3.95 | 0.1420 | 0.0927 | 0.0078 | 0.0203 | 0.0104 | 0.0107 |
| 3.95 to 4.61 | 0.1603 | 0.0994 | 0.0180 | 0.0246 | 0.0093 | 0.0090 |
| 4.61 to 5.27 | 0.1684 | 0.1017 | 0.0178 | 0.0301 | 0.0105 | 0.0083 |
| 5.27 to 5.93 | 0.1457 | 0.0997 | 0.0027 | 0.0281 | 0.0089 | 0.0064 |
| 5.93 to 6.58 | 0.1754 | 0.1164 | 0.0089 | 0.0344 | 0.0088 | 0.0069 |
| 6.58 to 7.24 | 0.1780 | 0.1132 | 0.0201 | 0.0285 | 0.0096 | 0.0066 |
| 7.24 to 7.90 | 0.1536 | 0.1063 | 0.0067 | 0.0240 | 0.0099 | 0.0066 |
| 7.90 to 8.56 | 0.1596 | 0.1021 | 0.0190 | 0.0236 | 0.0087 | 0.0063 |
| 8.56 to 9.22 | 0.1396 | 0.0933 | 0.0156 | 0.0171 | 0.0071 | 0.0064 |
| 9.22 to 9.88 | 0.1377 | 0.1071 | 0.0006 | 0.0134 | 0.0101 | 0.0065 |
| 9.88 to 10.53 | 0.1171 | 0.0892 | 0.0002 | 0.0128 | 0.0078 | 0.0071 |
| 10.53 to 11.19 | 0.0912 | 0.0624 | 0.0001 | 0.0096 | 0.0120 | 0.0071 |
| 11.19 to 11.85 | 0.0816 | 0.0569 | 0.0001 | 0.0069 | 0.0095 | 0.0083 |
| 11.85 to 12.51 | 0.0804 | 0.0610 | 0.0002 | 0.0048 | 0.0083 | 0.0059 |
| 12.51 to 13.17 | 0.0723 | 0.0430 | 0.0173 | 0.0011 | 0.0063 | 0.0046 |
| 13.17 to 13.83 | 0.1072 | 0.0696 | 0.0180 | 0.0011 | 0.0115 | 0.0071 |
| 13.83 to 14.48 | 0.1028 | 0.0637 | 0.0184 | 0.0009 | 0.0096 | 0.0101 |
| 14.48 to 15.14 | 0.0812 | 0.0436 | 0.0174 | 0.0008 | 0.0103 | 0.0091 |
| 15.14 to 15.80 | 0.0894 | 0.0387 | 0.0348 | 0.0005 | 0.0063 | 0.0089 |
| 15.80 to 16.46 | 0.0477 | 0.0334 | 0.0005 | 0.0004 | 0.0040 | 0.0093 |
| 16.46 to 17.12 | 0.0562 | 0.0414 | 0.0001 | 0.0007 | 0.0049 | 0.0092 |
| 17.12 to 17.78 | 0.0753 | 0.0613 | 0.0001 | 0.0010 | 0.0035 | 0.0093 |
| 17.78 to 18.43 | 0.0497 | 0.0377 | 0.0000 | 0.0006 | 0.0032 | 0.0082 |
| 18.43 to 19.09 | 0.0412 | 0.0302 | 0.0000 | 0.0004 | 0.0024 | 0.0081 |
| 19.09 to 19.75 | 0.0091 | 0.0061 | 0.0000 | 0.0001 | 0.0006 | 0.0023 |

### Heat capacity and entropy

With x = hν/kT, a mode adds k·x²eˣ/(eˣ − 1)² to the heat capacity, k[x/(eˣ − 1) − ln(1 − e⁻ˣ)] to the entropy, and hν/2 + kT ln(1 − e⁻ˣ) to the free energy. These are averaged over the mesh, and given per atom. The mean square frequency is 98.76 THz², which corresponds to a Debye temperature of (h/k)·√(5⟨ν²⟩/3) = 616 K.

| T (K) | Free energy (meV) | Energy (meV) | Entropy (k) | Cv (k) | Cv (J/(g K)) |
| --- | --- | --- | --- | --- | --- |
| 0 | 54.59 | 54.59 | 0.0000 | 0.0000 | 0.0000 |
| 30 | 54.55 | 54.70 | 0.0578 | 0.1520 | 0.0471 |
| 40 | 54.47 | 54.88 | 0.1181 | 0.2769 | 0.0857 |
| 50 | 54.34 | 55.18 | 0.1948 | 0.4176 | 0.1292 |
| 75 | 53.67 | 56.48 | 0.4342 | 0.7880 | 0.2439 |
| 100 | 52.44 | 58.56 | 0.7094 | 1.1357 | 0.3514 |
| 125 | 50.61 | 61.34 | 0.9962 | 1.4379 | 0.4450 |
| 150 | 48.15 | 64.72 | 1.2815 | 1.6913 | 0.5234 |
| 200 | 41.45 | 72.88 | 1.8236 | 2.0700 | 0.6406 |
| 250 | 32.51 | 82.37 | 2.3144 | 2.3209 | 0.7182 |
| 300 | 21.58 | 92.76 | 2.7534 | 2.4890 | 0.7703 |
| 350 | 8.85 | 103.75 | 3.1463 | 2.6046 | 0.8060 |
| 400 | −5.48 | 115.15 | 3.4997 | 2.6864 | 0.8313 |
| 450 | −21.26 | 126.86 | 3.8197 | 2.7460 | 0.8498 |
| 500 | −38.35 | 138.79 | 4.1115 | 2.7904 | 0.8635 |
| 600 | −76.06 | 163.12 | 4.6260 | 2.8509 | 0.8822 |
| 700 | −117.88 | 187.87 | 5.0685 | 2.8888 | 0.8940 |
| 800 | −163.26 | 212.87 | 5.4560 | 2.9140 | 0.9018 |
| 900 | −211.79 | 238.07 | 5.8003 | 2.9316 | 0.9072 |
| 1000 | −263.12 | 263.39 | 6.1099 | 2.9443 | 0.9112 |

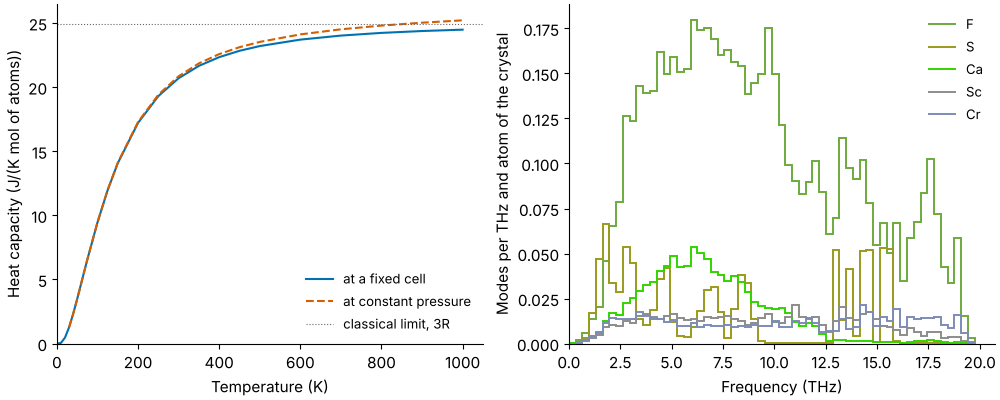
The lattice's heat capacity in F1 (left), and the density of the phonons from which it comes, divided among the elements by their shares of each mode's kinetic energy (right).

### Stiffness

The cell was strained by ±0.6% in each of the six Voigt directions, with shears as engineering strains, and its atoms were relaxed each time. x, y and z are the Cartesian axes in which the conventional cell's unit vectors are a = (1.000, 0.000, 0.000), b = (0.069, 0.998, 0.000), c = (0.139, 0.245, 0.959). Stresses are in GPa, and positive in tension.

| Strain | xx | yy | zz | yz | xz | xy | Energy (meV/atom) | Largest shift (Å) |
| --- | --- | --- | --- | --- | --- | --- | --- | --- |
| +xx | 0.651 | 0.262 | 0.236 | −0.018 | −0.005 | −0.012 | 0.182 | 0.015 |
| −xx | −0.671 | −0.274 | −0.245 | 0.019 | 0.007 | 0.012 | 0.186 | 0.015 |
| +yy | 0.262 | 0.459 | 0.254 | 0.008 | 0.006 | 0.001 | 0.129 | 0.019 |
| −yy | −0.273 | −0.466 | −0.261 | −0.009 | −0.007 | −0.003 | 0.130 | 0.020 |
| +zz | 0.236 | 0.253 | 0.564 | 0.027 | −0.014 | −0.017 | 0.158 | 0.023 |
| −zz | −0.244 | −0.263 | −0.579 | −0.030 | 0.015 | 0.018 | 0.161 | 0.023 |
| +yz | −0.019 | 0.007 | 0.028 | 0.155 | −0.014 | 0.002 | 0.046 | 0.017 |
| −yz | 0.019 | −0.010 | −0.028 | −0.156 | 0.015 | −0.001 | 0.046 | 0.016 |
| +xz | −0.007 | 0.005 | −0.015 | −0.015 | 0.162 | −0.013 | 0.048 | 0.012 |
| −xz | 0.005 | −0.008 | 0.013 | 0.014 | −0.162 | 0.013 | 0.048 | 0.012 |
| +xy | −0.012 | 0.001 | −0.018 | 0.002 | −0.014 | 0.142 | 0.042 | 0.021 |
| −xy | 0.011 | −0.003 | 0.017 | −0.001 | 0.012 | −0.143 | 0.042 | 0.022 |

Each column of the stiffness is the difference between two such stresses over 0.012. So C₁₁ = (0.651 − (−0.671))/0.012 = 110.1 GPa. Making the matrix symmetric and giving it the relaxed structure's symmetry changes no entry by more than 0.1 GPa.

| C (GPa) | xx | yy | zz | yz | xz | xy |
| --- | --- | --- | --- | --- | --- | --- |
| xx | 110.1 | 44.6 | 40.0 | −3.1 | −1.0 | −2.0 |
| yy | 44.6 | 77.1 | 43.0 | 1.4 | 1.1 | 0.3 |
| zz | 40.0 | 43.0 | 95.3 | 4.7 | −2.4 | −2.9 |
| yz | −3.1 | 1.4 | 4.7 | 26.0 | −2.4 | 0.3 |
| xz | −1.0 | 1.1 | −2.4 | −2.4 | 27.0 | −2.2 |
| xy | −2.0 | 0.3 | −2.9 | 0.3 | −2.2 | 23.7 |

Its least eigenvalue is 21.8 GPa, so it resists every strain. Its inverse is the compliance S, and one over the sum of S's upper left nine entries is the static bulk modulus under even pressure, 58.6 GPa.

### Grüneisen parameters

The force constants were calculated again in each of the twelve strained cells. A mode with eigenvector e and angular frequency ω then has γᵢ = −⟨e|∂D/∂εᵢ|e⟩/(2ω²) = −∂ln ω/∂εᵢ, where D is the dynamical matrix, and its volume parameter is the mean of γ along x, y and z. The optical modes at Γ are these. Modes within 0.005 THz share their mean. No separate long-range electric term is added to the phonons, so the splitting of longitudinal from transverse optical modes is missing at Γ and rough near it.

| Mode | THz | Mostly | γ xx | γ yy | γ zz | γ volume |
| --- | --- | --- | --- | --- | --- | --- |
| 4 | 1.26 | S 86% | 3.64 | 3.52 | 2.40 | 3.19 |
| 5 | 1.74 | S 62% | −0.06 | 1.99 | 0.64 | 0.86 |
| 6 | 1.85 | S 75% | 1.08 | 2.80 | 0.93 | 1.60 |
| 7 | 2.01 | F 53% | −1.93 | −0.28 | −0.65 | −0.95 |
| 8 | 2.05 | F 55% | −0.93 | −0.32 | 0.73 | −0.17 |
| 9 | 2.32 | S 42% | 0.27 | 1.61 | 0.84 | 0.91 |
| 10 | 2.42 | F 60% | −0.66 | 1.11 | 0.45 | 0.30 |
| 11 | 2.68 | S 66% | 2.74 | 0.58 | 0.73 | 1.35 |
| 12 | 2.72 | F 64% | −0.05 | 0.35 | 0.34 | 0.21 |
| 13 | 2.77 | F 73% | 0.64 | 1.33 | 0.63 | 0.87 |
| 14 | 2.85 | F 73% | −0.91 | 0.13 | −0.06 | −0.28 |
| 15 | 2.91 | F 50% | 0.14 | 1.02 | 0.84 | 0.67 |
| 16 | 2.93 | F 67% | −0.09 | 0.19 | −0.09 | 0.00 |
| 17 | 3.01 | S 48% | 1.21 | 0.70 | 0.73 | 0.88 |
| 18 | 3.07 | F 55% | −0.01 | 1.24 | 0.86 | 0.70 |
| 19 | 3.10 | F 63% | 0.63 | 0.31 | 0.37 | 0.43 |
| 20 | 3.25 | F 50% | 0.54 | 1.32 | 2.01 | 1.29 |
| 21 | 3.38 | F 63% | 0.14 | 0.38 | 0.68 | 0.40 |
| 22 | 3.51 | F 70% | 0.10 | 0.52 | 0.19 | 0.27 |
| 23 | 3.56 | F 68% | −0.19 | 0.17 | 0.00 | −0.01 |
| 24 | 3.57 | F 63% | 0.49 | 0.54 | 1.07 | 0.70 |
| 25 | 3.73 | F 70% | −0.23 | 0.40 | 0.33 | 0.17 |
| 26 | 3.83 | F 63% | 0.07 | 0.30 | 0.17 | 0.18 |
| 27 | 3.90 | F 68% | −0.14 | −0.02 | 0.67 | 0.17 |
| 28 | 4.07 | F 76% | 0.10 | 0.10 | 0.28 | 0.16 |
| 29 | 4.17 | F 80% | 1.02 | −0.20 | 0.38 | 0.40 |
| 30 | 4.23 | F 79% | 0.67 | −0.17 | 0.31 | 0.27 |
| 31 | 4.32 | F 62% | 0.34 | 0.36 | 0.43 | 0.38 |
| 32 | 4.38 | F 61% | 0.81 | 0.23 | 0.75 | 0.60 |
| 33 | 4.43 | F 75% | 1.05 | 0.80 | 1.10 | 0.98 |
| 34 | 4.48 | F 83% | 0.82 | 0.24 | 1.41 | 0.82 |
| 35 | 4.58 | F 62% | 0.56 | 0.02 | 0.49 | 0.36 |
| 36 | 4.67 | F 59% | 0.83 | 0.12 | 0.65 | 0.54 |
| 37 | 4.78 | S 81% | 1.09 | −0.22 | 0.45 | 0.44 |
| 38 | 4.81 | F 72% | 0.49 | −0.02 | 0.53 | 0.33 |
| 39 | 4.85 | F 75% | 0.47 | 0.57 | 0.54 | 0.53 |
| 40 | 4.90 | F 59% | 0.84 | 0.65 | 0.98 | 0.83 |
| 41 | 4.95 | S 54% | 0.46 | 0.64 | 0.62 | 0.57 |
| 42 | 4.96 | F 75% | 0.20 | 0.22 | 0.43 | 0.28 |
| 43 | 5.08 | F 54% | 1.95 | 0.53 | 1.42 | 1.30 |
| 44 | 5.16 | F 46% | 0.66 | 0.78 | 0.74 | 0.73 |
| 45 | 5.22 | F 75% | 1.24 | 0.19 | 0.77 | 0.74 |
| 46 | 5.31 | F 58% | 0.89 | 0.68 | 1.24 | 0.94 |
| 47 | 5.42 | F 62% | 0.85 | 0.88 | 1.01 | 0.91 |
| 48 | 5.46 | F 61% | 0.74 | 1.03 | 1.01 | 0.93 |
| 49 | 5.55 | F 70% | 0.46 | 0.51 | 0.70 | 0.56 |
| 50 | 5.57 | F 58% | 0.63 | 0.58 | 0.69 | 0.63 |
| 51 | 5.65 | F 63% | 0.77 | 0.70 | 0.95 | 0.80 |
| 52 | 5.83 | F 69% | 1.03 | 0.65 | 0.96 | 0.88 |
| 53 | 5.86 | F 74% | 0.86 | 0.65 | 1.10 | 0.87 |
| 54 | 5.88 | F 72% | 0.80 | 0.47 | 0.56 | 0.61 |
| 55 | 5.92 | F 69% | 0.82 | 0.54 | 1.20 | 0.85 |
| 56 | 6.04 | F 56% | 0.76 | 0.38 | 0.38 | 0.51 |
| 57 | 6.13 | F 59% | 0.96 | 0.77 | 0.70 | 0.81 |
| 58 | 6.18 | F 56% | 0.76 | 0.47 | 0.68 | 0.64 |
| 59 | 6.23 | F 69% | 0.88 | 0.72 | 0.76 | 0.79 |
| 60 | 6.29 | F 54% | 0.88 | 0.80 | 0.62 | 0.77 |
| 61 | 6.37 | F 59% | 0.59 | 0.78 | 0.88 | 0.75 |
| 62 | 6.46 | F 70% | 0.87 | 0.96 | 0.82 | 0.88 |
| 63 | 6.50 | F 63% | 0.42 | 0.39 | 0.50 | 0.43 |
| 64 | 6.59 | F 77% | 1.09 | 0.81 | 0.70 | 0.87 |
| 65 | 6.63 | F 67% | 0.80 | 0.70 | 0.87 | 0.79 |
| 66 | 6.65 | F 69% | 0.97 | 0.97 | 0.80 | 0.91 |
| 67 | 6.70 | S 44% | 0.78 | 0.74 | 0.54 | 0.69 |
| 68 | 6.76 | F 68% | 0.74 | 0.96 | 1.11 | 0.94 |
| 69 | 6.80 | F 64% | 1.03 | 1.23 | 1.05 | 1.10 |
| 70 | 6.97 | F 76% | 1.33 | 0.74 | 1.13 | 1.07 |
| 71 | 7.02 | F 72% | 1.79 | 0.59 | 1.19 | 1.19 |
| 72 | 7.04 | F 76% | 1.23 | 0.86 | 0.64 | 0.91 |
| 73 | 7.21 | F 68% | 1.75 | 1.39 | 1.27 | 1.47 |
| 74 | 7.27 | F 73% | 0.98 | 0.73 | 0.87 | 0.86 |
| 75 | 7.27 | F 71% | 0.62 | 0.82 | 0.51 | 0.65 |
| 76 | 7.35 | F 63% | 0.99 | 0.84 | 1.20 | 1.01 |
| 77 | 7.44 | F 76% | 1.10 | 0.65 | 0.63 | 0.79 |
| 78 | 7.48 | F 72% | 1.04 | 0.96 | 0.61 | 0.87 |
| 79 | 7.52 | F 78% | 0.75 | 0.72 | 0.58 | 0.69 |
| 80 | 7.62 | F 75% | 0.60 | 0.94 | 0.75 | 0.76 |
| 81 | 7.77 | F 72% | 0.92 | 0.76 | 0.59 | 0.76 |
| 82 | 7.85 | F 76% | 0.73 | 0.78 | 0.73 | 0.75 |
| 83 | 8.00 | F 74% | 1.22 | 1.17 | 0.98 | 1.12 |
| 84 | 8.09 | F 73% | 1.32 | 0.96 | 1.09 | 1.12 |
| 85 | 8.18 | F 78% | 0.68 | 0.87 | 0.50 | 0.68 |
| 86 | 8.27 | F 57% | 1.34 | 0.99 | 0.99 | 1.10 |
| 87 | 8.34 | F 60% | 1.02 | 0.93 | 1.24 | 1.06 |
| 88 | 8.36 | F 80% | 1.18 | 0.88 | 0.58 | 0.88 |
| 89 | 8.41 | F 66% | 0.89 | 0.78 | 0.71 | 0.79 |
| 90 | 8.49 | F 51% | 0.94 | 0.94 | 0.94 | 0.94 |
| 91 | 8.56 | F 72% | 1.22 | 0.91 | 1.12 | 1.08 |
| 92 | 8.59 | S 63% | 0.63 | 0.56 | 0.44 | 0.54 |
| 93 | 8.64 | F 75% | 1.21 | 0.56 | 0.97 | 0.91 |
| 94 | 8.70 | F 70% | 1.03 | 1.08 | 0.94 | 1.02 |
| 95 | 8.91 | S 78% | 0.58 | 0.48 | 0.47 | 0.51 |
| 96 | 9.05 | F 66% | 0.91 | 0.91 | 0.74 | 0.85 |
| 97 | 9.05 | F 81% | 0.91 | 0.91 | 0.74 | 0.85 |
| 98 | 9.10 | F 75% | 0.99 | 0.79 | 0.97 | 0.92 |
| 99 | 9.20 | F 70% | 0.86 | 0.74 | 1.08 | 0.89 |
| 100 | 9.32 | F 77% | 0.91 | 1.16 | 0.79 | 0.95 |
| 101 | 9.40 | F 72% | 0.79 | 0.80 | 0.74 | 0.78 |
| 102 | 9.44 | F 74% | 0.73 | 0.64 | 0.38 | 0.58 |
| 103 | 9.54 | F 73% | 0.50 | 0.71 | 0.65 | 0.62 |
| 104 | 9.67 | F 79% | 1.28 | 0.79 | 0.52 | 0.86 |
| 105 | 9.72 | F 79% | 0.63 | 1.15 | 0.90 | 0.90 |
| 106 | 9.82 | F 77% | 0.88 | 0.76 | 0.61 | 0.75 |
| 107 | 9.85 | F 81% | 0.72 | 0.64 | 0.68 | 0.68 |
| 108 | 9.99 | F 81% | 0.58 | 0.69 | 0.79 | 0.69 |
| 109 | 10.02 | F 82% | 0.95 | 0.79 | 0.86 | 0.86 |
| 110 | 10.15 | F 70% | 0.81 | 0.71 | 0.90 | 0.81 |
| 111 | 10.25 | F 88% | 0.81 | 0.75 | 0.73 | 0.76 |
| 112 | 10.35 | F 74% | 0.93 | 0.86 | 0.74 | 0.84 |
| 113 | 10.39 | F 74% | 0.63 | 0.70 | 0.47 | 0.60 |
| 114 | 10.53 | F 73% | 1.19 | 0.98 | 1.00 | 1.06 |
| 115 | 10.86 | F 58% | 1.05 | 0.93 | 1.14 | 1.04 |
| 116 | 10.91 | F 64% | 1.19 | 0.96 | 0.64 | 0.93 |
| 117 | 10.93 | F 58% | 0.87 | 1.26 | 1.00 | 1.04 |
| 118 | 11.06 | F 66% | 0.94 | 0.73 | 1.09 | 0.92 |
| 119 | 11.34 | F 65% | 0.91 | 0.76 | 0.74 | 0.81 |
| 120 | 11.41 | F 85% | 1.43 | 0.87 | 0.73 | 1.01 |
| 121 | 11.52 | F 67% | 0.85 | 0.98 | 1.25 | 1.03 |
| 122 | 11.78 | F 72% | 1.21 | 1.20 | 1.05 | 1.15 |
| 123 | 11.83 | F 72% | 1.21 | 0.96 | 0.99 | 1.05 |
| 124 | 12.03 | F 85% | 1.68 | 1.31 | 1.08 | 1.36 |
| 125 | 12.22 | F 68% | 1.11 | 0.78 | 0.92 | 0.94 |
| 126 | 12.35 | F 78% | 1.94 | 1.10 | 1.42 | 1.49 |
| 127 | 12.48 | F 81% | 1.59 | 0.96 | 1.42 | 1.32 |
| 128 | 12.61 | F 82% | 1.36 | 1.10 | 1.34 | 1.27 |
| 129 | 12.74 | F 70% | 1.58 | 0.97 | 0.66 | 1.07 |
| 130 | 12.88 | F 65% | 1.51 | 1.02 | 1.32 | 1.28 |
| 131 | 12.96 | S 83% | 0.52 | 0.56 | 0.34 | 0.47 |
| 132 | 13.26 | F 83% | 0.75 | 0.55 | 1.23 | 0.84 |
| 133 | 13.28 | F 70% | 1.69 | 1.14 | 1.31 | 1.38 |
| 134 | 13.38 | F 74% | 0.93 | 1.23 | 1.25 | 1.14 |
| 135 | 13.50 | F 79% | 1.20 | 1.45 | 1.60 | 1.42 |
| 136 | 13.66 | F 86% | 1.32 | 0.92 | 0.96 | 1.07 |
| 137 | 13.72 | S 97% | 0.03 | 0.38 | 0.21 | 0.21 |
| 138 | 13.91 | F 79% | 1.01 | 1.26 | 1.62 | 1.29 |
| 139 | 14.11 | F 55% | 1.24 | 0.80 | 1.33 | 1.12 |
| 140 | 14.21 | S 70% | 0.61 | 0.56 | 0.65 | 0.61 |
| 141 | 14.31 | F 72% | 1.45 | 0.44 | 1.03 | 0.97 |
| 142 | 14.37 | F 70% | 1.17 | 1.08 | 0.88 | 1.05 |
| 143 | 14.53 | S 54% | 0.57 | 0.61 | 0.71 | 0.63 |
| 144 | 14.57 | F 59% | 0.63 | 0.62 | 1.36 | 0.87 |
| 145 | 14.62 | F 43% | 0.77 | 0.73 | 0.66 | 0.72 |
| 146 | 14.70 | F 57% | 1.19 | 0.89 | 1.14 | 1.07 |
| 147 | 14.96 | F 80% | 1.48 | 0.59 | 0.76 | 0.95 |
| 148 | 15.05 | F 60% | 1.55 | 0.57 | 0.63 | 0.91 |
| 149 | 15.24 | S 97% | 0.47 | 0.35 | 0.32 | 0.38 |
| 150 | 15.26 | F 71% | 0.87 | 1.08 | 0.79 | 0.91 |
| 151 | 15.31 | F 70% | 0.98 | 0.88 | 0.95 | 0.94 |
| 152 | 15.70 | S 96% | 0.44 | 0.34 | 0.77 | 0.51 |
| 153 | 15.83 | F 71% | 1.02 | 0.82 | 1.06 | 0.97 |
| 154 | 15.86 | F 64% | 1.64 | 0.70 | 0.79 | 1.05 |
| 155 | 16.08 | F 73% | 1.24 | 0.55 | 0.73 | 0.84 |
| 156 | 16.28 | F 71% | 1.76 | 0.70 | 0.61 | 1.02 |
| 157 | 16.36 | F 69% | 1.34 | 0.81 | 0.81 | 0.99 |
| 158 | 16.63 | F 80% | 0.95 | 0.73 | 0.88 | 0.85 |
| 159 | 16.98 | F 74% | 0.52 | 0.71 | 1.17 | 0.80 |
| 160 | 17.17 | F 84% | 0.98 | 1.07 | 0.84 | 0.96 |
| 161 | 17.33 | F 84% | 0.73 | 0.82 | 1.04 | 0.87 |
| 162 | 17.59 | F 90% | 0.90 | 0.73 | 1.03 | 0.88 |
| 163 | 17.69 | F 81% | 0.82 | 0.88 | 0.93 | 0.88 |
| 164 | 17.79 | F 85% | 0.75 | 0.61 | 0.61 | 0.66 |
| 165 | 17.92 | F 84% | 0.70 | 0.92 | 0.50 | 0.71 |
| 166 | 18.56 | F 70% | 0.61 | 0.75 | 0.84 | 0.73 |
| 167 | 18.92 | F 76% | 0.92 | 0.56 | 0.55 | 0.68 |
| 168 | 19.10 | F 70% | 0.82 | 0.63 | 0.63 | 0.70 |

Over the whole mesh, with the branches numbered by frequency at each wave vector:

| Branch | Range (THz) | Mean γ | Its standard deviation | Heat capacity at 300 K (k) | Mostly |
| --- | --- | --- | --- | --- | --- |
| 1 | 0.32 to 1.43 | 1.23 | 0.82 | 0.997 | S 58% |
| 2 | 0.36 to 1.72 | 0.96 | 0.62 | 0.996 | S 44% |
| 3 | 0.61 to 1.93 | 1.16 | 0.92 | 0.995 | S 45% |
| 4 | 1.29 to 2.04 | 0.93 | 0.78 | 0.994 | S 43% |
| 5 | 1.55 to 2.13 | 0.69 | 0.52 | 0.993 | S 39% |
| 6 | 1.68 to 2.17 | 0.58 | 0.65 | 0.992 | F 38% |
| 7 | 1.85 to 2.35 | 0.25 | 0.49 | 0.991 | F 45% |
| 8 | 1.96 to 2.47 | 0.06 | 0.43 | 0.989 | F 52% |
| 9 | 2.08 to 2.56 | 0.22 | 0.34 | 0.988 | F 52% |
| 10 | 2.22 to 2.66 | 0.34 | 0.35 | 0.987 | F 53% |
| 11 | 2.43 to 2.73 | 0.39 | 0.51 | 0.985 | F 52% |
| 12 | 2.57 to 2.83 | 0.43 | 0.30 | 0.985 | F 54% |
| 13 | 2.65 to 2.93 | 0.36 | 0.32 | 0.984 | F 55% |
| 14 | 2.76 to 2.99 | 0.34 | 0.32 | 0.983 | F 55% |
| 15 | 2.83 to 3.07 | 0.36 | 0.32 | 0.982 | F 54% |
| 16 | 2.89 to 3.14 | 0.49 | 0.26 | 0.981 | F 55% |
| 17 | 2.96 to 3.22 | 0.54 | 0.30 | 0.980 | F 55% |
| 18 | 3.05 to 3.29 | 0.41 | 0.26 | 0.979 | F 60% |
| 19 | 3.11 to 3.40 | 0.38 | 0.23 | 0.978 | F 63% |
| 20 | 3.18 to 3.49 | 0.47 | 0.20 | 0.976 | F 63% |
| 21 | 3.32 to 3.53 | 0.48 | 0.24 | 0.975 | F 64% |
| 22 | 3.40 to 3.58 | 0.44 | 0.19 | 0.974 | F 66% |
| 23 | 3.50 to 3.68 | 0.36 | 0.18 | 0.973 | F 67% |
| 24 | 3.58 to 3.74 | 0.41 | 0.19 | 0.972 | F 65% |
| 25 | 3.67 to 3.82 | 0.39 | 0.20 | 0.971 | F 67% |
| 26 | 3.73 to 3.91 | 0.39 | 0.18 | 0.969 | F 66% |
| 27 | 3.83 to 4.00 | 0.44 | 0.20 | 0.968 | F 63% |
| 28 | 3.93 to 4.11 | 0.48 | 0.15 | 0.966 | F 64% |
| 29 | 4.01 to 4.19 | 0.50 | 0.15 | 0.965 | F 64% |
| 30 | 4.09 to 4.28 | 0.52 | 0.15 | 0.964 | F 64% |
| 31 | 4.15 to 4.33 | 0.58 | 0.13 | 0.962 | F 63% |
| 32 | 4.22 to 4.40 | 0.55 | 0.17 | 0.961 | F 63% |
| 33 | 4.29 to 4.47 | 0.67 | 0.18 | 0.960 | F 63% |
| 34 | 4.34 to 4.55 | 0.66 | 0.17 | 0.959 | F 63% |
| 35 | 4.39 to 4.65 | 0.62 | 0.17 | 0.958 | F 58% |
| 36 | 4.46 to 4.70 | 0.67 | 0.20 | 0.956 | F 54% |
| 37 | 4.55 to 4.77 | 0.69 | 0.18 | 0.955 | F 53% |
| 38 | 4.61 to 4.81 | 0.67 | 0.15 | 0.954 | F 52% |
| 39 | 4.69 to 4.86 | 0.69 | 0.16 | 0.953 | F 59% |
| 40 | 4.78 to 4.91 | 0.73 | 0.16 | 0.951 | F 60% |
| 41 | 4.84 to 4.99 | 0.74 | 0.17 | 0.950 | F 62% |
| 42 | 4.93 to 5.06 | 0.77 | 0.16 | 0.948 | F 63% |
| 43 | 4.98 to 5.13 | 0.82 | 0.15 | 0.947 | F 64% |
| 44 | 5.06 to 5.21 | 0.84 | 0.13 | 0.946 | F 64% |
| 45 | 5.17 to 5.27 | 0.80 | 0.13 | 0.944 | F 65% |
| 46 | 5.22 to 5.34 | 0.84 | 0.14 | 0.942 | F 66% |
| 47 | 5.29 to 5.45 | 0.79 | 0.17 | 0.941 | F 67% |
| 48 | 5.38 to 5.52 | 0.76 | 0.17 | 0.939 | F 68% |
| 49 | 5.45 to 5.60 | 0.72 | 0.15 | 0.937 | F 70% |
| 50 | 5.54 to 5.68 | 0.70 | 0.11 | 0.935 | F 71% |
| 51 | 5.61 to 5.76 | 0.73 | 0.14 | 0.934 | F 70% |
| 52 | 5.71 to 5.84 | 0.72 | 0.14 | 0.932 | F 67% |
| 53 | 5.80 to 5.91 | 0.81 | 0.11 | 0.930 | F 67% |
| 54 | 5.87 to 5.99 | 0.73 | 0.12 | 0.928 | F 69% |
| 55 | 5.93 to 6.08 | 0.82 | 0.13 | 0.926 | F 67% |
| 56 | 6.01 to 6.14 | 0.78 | 0.12 | 0.925 | F 67% |
| 57 | 6.08 to 6.20 | 0.77 | 0.14 | 0.923 | F 67% |
| 58 | 6.16 to 6.26 | 0.79 | 0.14 | 0.922 | F 65% |
| 59 | 6.20 to 6.34 | 0.80 | 0.14 | 0.920 | F 66% |
| 60 | 6.27 to 6.39 | 0.80 | 0.15 | 0.919 | F 65% |
| 61 | 6.33 to 6.47 | 0.86 | 0.21 | 0.917 | F 67% |
| 62 | 6.41 to 6.55 | 1.01 | 0.31 | 0.915 | F 64% |
| 63 | 6.48 to 6.62 | 0.85 | 0.17 | 0.913 | F 65% |
| 64 | 6.54 to 6.68 | 0.82 | 0.19 | 0.912 | F 67% |
| 65 | 6.60 to 6.76 | 0.86 | 0.17 | 0.910 | F 64% |
| 66 | 6.66 to 6.80 | 0.80 | 0.12 | 0.909 | F 62% |
| 67 | 6.70 to 6.89 | 0.83 | 0.14 | 0.907 | F 60% |
| 68 | 6.76 to 6.94 | 0.85 | 0.15 | 0.905 | F 65% |
| 69 | 6.80 to 6.99 | 0.83 | 0.14 | 0.904 | F 64% |
| 70 | 6.89 to 7.05 | 0.81 | 0.15 | 0.902 | F 63% |
| 71 | 6.98 to 7.13 | 0.78 | 0.19 | 0.900 | F 62% |
| 72 | 7.03 to 7.21 | 0.89 | 0.21 | 0.899 | F 66% |
| 73 | 7.10 to 7.27 | 0.89 | 0.24 | 0.897 | F 63% |
| 74 | 7.19 to 7.32 | 0.90 | 0.19 | 0.895 | F 66% |
| 75 | 7.25 to 7.39 | 0.88 | 0.14 | 0.893 | F 66% |
| 76 | 7.31 to 7.45 | 0.90 | 0.16 | 0.891 | F 66% |
| 77 | 7.38 to 7.51 | 0.88 | 0.13 | 0.889 | F 68% |
| 78 | 7.49 to 7.64 | 0.90 | 0.10 | 0.886 | F 70% |
| 79 | 7.54 to 7.72 | 0.91 | 0.11 | 0.884 | F 72% |
| 80 | 7.64 to 7.81 | 0.88 | 0.12 | 0.882 | F 72% |
| 81 | 7.75 to 7.89 | 0.84 | 0.11 | 0.880 | F 72% |
| 82 | 7.81 to 7.96 | 0.84 | 0.10 | 0.878 | F 72% |
| 83 | 7.89 to 8.06 | 0.92 | 0.13 | 0.875 | F 71% |
| 84 | 7.96 to 8.12 | 0.92 | 0.13 | 0.873 | F 70% |
| 85 | 8.03 to 8.19 | 0.91 | 0.12 | 0.871 | F 67% |
| 86 | 8.11 to 8.27 | 0.80 | 0.16 | 0.869 | F 58% |
| 87 | 8.17 to 8.34 | 0.87 | 0.15 | 0.867 | F 62% |
| 88 | 8.24 to 8.43 | 0.84 | 0.12 | 0.864 | F 64% |
| 89 | 8.30 to 8.47 | 0.79 | 0.16 | 0.862 | F 57% |
| 90 | 8.40 to 8.55 | 0.87 | 0.17 | 0.860 | F 63% |
| 91 | 8.50 to 8.62 | 0.85 | 0.15 | 0.858 | F 61% |
| 92 | 8.56 to 8.70 | 0.90 | 0.14 | 0.856 | F 61% |
| 93 | 8.61 to 8.78 | 0.90 | 0.12 | 0.854 | F 63% |
| 94 | 8.67 to 8.84 | 0.86 | 0.12 | 0.851 | F 62% |
| 95 | 8.78 to 8.95 | 0.83 | 0.12 | 0.848 | F 63% |
| 96 | 8.86 to 9.03 | 0.83 | 0.11 | 0.846 | F 67% |
| 97 | 8.95 to 9.13 | 0.85 | 0.09 | 0.843 | F 74% |
| 98 | 9.04 to 9.20 | 0.83 | 0.12 | 0.840 | F 75% |
| 99 | 9.12 to 9.30 | 0.85 | 0.12 | 0.837 | F 75% |
| 100 | 9.24 to 9.39 | 0.83 | 0.11 | 0.834 | F 75% |
| 101 | 9.28 to 9.49 | 0.81 | 0.08 | 0.831 | F 77% |
| 102 | 9.40 to 9.56 | 0.77 | 0.08 | 0.829 | F 77% |
| 103 | 9.51 to 9.65 | 0.75 | 0.08 | 0.825 | F 77% |
| 104 | 9.60 to 9.74 | 0.75 | 0.08 | 0.822 | F 79% |
| 105 | 9.67 to 9.80 | 0.73 | 0.08 | 0.820 | F 79% |
| 106 | 9.77 to 9.85 | 0.70 | 0.08 | 0.818 | F 81% |
| 107 | 9.85 to 9.97 | 0.76 | 0.08 | 0.815 | F 79% |
| 108 | 9.93 to 10.04 | 0.75 | 0.08 | 0.812 | F 78% |
| 109 | 10.02 to 10.16 | 0.79 | 0.06 | 0.809 | F 76% |
| 110 | 10.10 to 10.25 | 0.76 | 0.09 | 0.806 | F 77% |
| 111 | 10.21 to 10.34 | 0.79 | 0.08 | 0.802 | F 78% |
| 112 | 10.29 to 10.47 | 0.87 | 0.11 | 0.799 | F 74% |
| 113 | 10.38 to 10.58 | 0.97 | 0.14 | 0.795 | F 72% |
| 114 | 10.52 to 10.73 | 0.96 | 0.12 | 0.791 | F 72% |
| 115 | 10.64 to 10.87 | 0.99 | 0.11 | 0.786 | F 70% |
| 116 | 10.77 to 10.95 | 0.98 | 0.07 | 0.782 | F 67% |
| 117 | 10.93 to 11.07 | 0.98 | 0.10 | 0.777 | F 65% |
| 118 | 11.04 to 11.27 | 0.92 | 0.06 | 0.773 | F 69% |
| 119 | 11.14 to 11.40 | 0.95 | 0.07 | 0.768 | F 66% |
| 120 | 11.26 to 11.54 | 1.02 | 0.05 | 0.762 | F 73% |
| 121 | 11.46 to 11.71 | 1.05 | 0.11 | 0.757 | F 68% |
| 122 | 11.65 to 11.84 | 1.08 | 0.09 | 0.752 | F 71% |
| 123 | 11.73 to 11.98 | 1.10 | 0.13 | 0.747 | F 72% |
| 124 | 11.86 to 12.09 | 1.11 | 0.10 | 0.743 | F 72% |
| 125 | 12.02 to 12.23 | 1.13 | 0.08 | 0.738 | F 73% |
| 126 | 12.14 to 12.40 | 1.28 | 0.09 | 0.733 | F 79% |
| 127 | 12.32 to 12.50 | 1.24 | 0.17 | 0.728 | F 80% |
| 128 | 12.52 to 12.81 | 1.32 | 0.12 | 0.718 | F 80% |
| 129 | 12.75 to 12.93 | 1.12 | 0.12 | 0.711 | F 77% |
| 130 | 12.89 to 13.03 | 0.70 | 0.31 | 0.707 | S 53% |
| 131 | 12.97 to 13.16 | 0.87 | 0.41 | 0.704 | F 43% |
| 132 | 13.15 to 13.31 | 1.28 | 0.11 | 0.698 | F 75% |
| 133 | 13.24 to 13.41 | 1.12 | 0.09 | 0.694 | F 74% |
| 134 | 13.37 to 13.51 | 1.01 | 0.25 | 0.690 | F 62% |
| 135 | 13.47 to 13.64 | 0.94 | 0.23 | 0.686 | F 63% |
| 136 | 13.56 to 13.71 | 0.72 | 0.34 | 0.683 | S 49% |
| 137 | 13.61 to 13.84 | 1.26 | 0.25 | 0.679 | F 74% |
| 138 | 13.79 to 13.98 | 1.19 | 0.13 | 0.673 | F 80% |
| 139 | 13.95 to 14.15 | 1.09 | 0.11 | 0.667 | F 73% |
| 140 | 14.07 to 14.27 | 0.96 | 0.26 | 0.662 | F 61% |
| 141 | 14.19 to 14.34 | 0.99 | 0.28 | 0.659 | F 58% |
| 142 | 14.30 to 14.42 | 0.76 | 0.31 | 0.656 | F 43% |
| 143 | 14.39 to 14.56 | 0.83 | 0.20 | 0.652 | F 53% |
| 144 | 14.45 to 14.63 | 0.71 | 0.17 | 0.649 | S 41% |
| 145 | 14.54 to 14.68 | 0.71 | 0.17 | 0.647 | S 42% |
| 146 | 14.58 to 14.92 | 0.99 | 0.06 | 0.643 | F 67% |
| 147 | 14.89 to 15.06 | 0.95 | 0.05 | 0.633 | F 69% |
| 148 | 15.03 to 15.24 | 0.83 | 0.14 | 0.626 | F 59% |
| 149 | 15.23 to 15.28 | 0.47 | 0.14 | 0.623 | S 80% |
| 150 | 15.27 to 15.45 | 0.96 | 0.05 | 0.619 | F 70% |
| 151 | 15.37 to 15.66 | 0.77 | 0.17 | 0.610 | F 42% |
| 152 | 15.65 to 15.74 | 0.67 | 0.15 | 0.607 | S 56% |
| 153 | 15.75 to 15.93 | 0.90 | 0.07 | 0.602 | F 68% |
| 154 | 15.85 to 16.07 | 0.92 | 0.06 | 0.597 | F 70% |
| 155 | 16.09 to 16.59 | 0.91 | 0.05 | 0.582 | F 71% |
| 156 | 16.17 to 16.86 | 0.92 | 0.05 | 0.575 | F 70% |
| 157 | 16.39 to 16.98 | 0.95 | 0.06 | 0.568 | F 72% |
| 158 | 16.67 to 17.11 | 0.88 | 0.04 | 0.560 | F 80% |
| 159 | 16.98 to 17.38 | 0.87 | 0.04 | 0.551 | F 80% |
| 160 | 17.17 to 17.52 | 0.90 | 0.06 | 0.546 | F 81% |
| 161 | 17.33 to 17.68 | 0.82 | 0.03 | 0.540 | F 82% |
| 162 | 17.58 to 17.81 | 0.82 | 0.04 | 0.534 | F 83% |
| 163 | 17.64 to 17.93 | 0.79 | 0.06 | 0.530 | F 80% |
| 164 | 17.78 to 18.06 | 0.75 | 0.06 | 0.525 | F 74% |
| 165 | 17.93 to 18.38 | 0.73 | 0.04 | 0.516 | F 76% |
| 166 | 18.27 to 18.67 | 0.77 | 0.04 | 0.506 | F 72% |
| 167 | 18.72 to 19.11 | 0.72 | 0.06 | 0.490 | F 74% |
| 168 | 18.92 to 19.75 | 0.69 | 0.07 | 0.483 | F 70% |

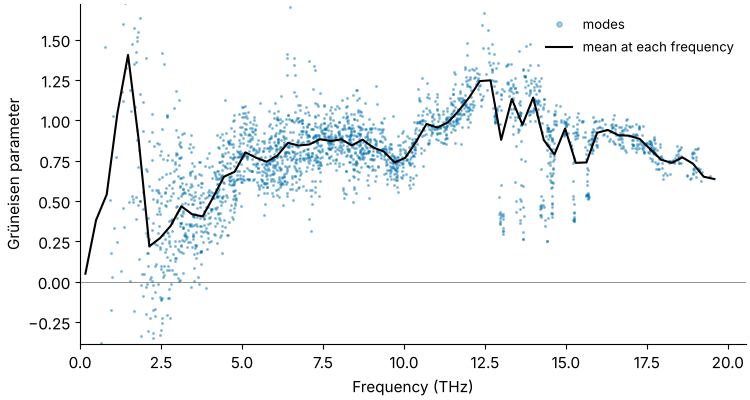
The volume Grüneisen parameters of 2,500 modes of F1 picked at random from the mesh, of which 31 lie outside the plot. A positive one softens as the crystal swells. Modes with a negative one hold 2.0% of the heat capacity at 300 K.

### Expansion to first order

Warming at a fixed cell builds up a thermal pressure, positive in compression, whose slope with temperature is Σ c·γᵢ/V over the modes, where c is a mode's heat capacity. Letting the cell yield turns that into α = S·Σ c·γ/V. At 300 K, Cv = 2.4890 k per atom and V = 14.567 Å³ per atom, so Cv/V = 2.3590 MPa/K.

| Direction | γ, weighted by heat capacity | Thermal pressure's slope (MPa/K) | α (10⁻⁶/K) |
| --- | --- | --- | --- |
| xx | 0.823 | 1.941 | 9.61 |
| yy | 0.731 | 1.724 | 10.98 |
| zz | 0.775 | 1.828 | 10.31 |
| yz | 0.037 | 0.087 | 1.94 |
| xz | −0.021 | −0.049 | −0.23 |
| xy | 0.054 | 0.128 | 7.30 |

The first three add up to a volume coefficient of 30.9×10⁻⁶/K, and the shears are engineering strains. The tensor's principal values are 6.4, 10.3, 14.1×10⁻⁶/K. Zero-point motion alone swells the static cell by 0.85% in volume. The heat capacity at constant pressure adds T·V·α·C·α, which is 0.0182 k per atom at 300 K.

| T (K) | γ = αBV/Cv | α along a (10⁻⁶/K) | along b | along c | α volume | Volume over the static one (%) | Cp (J/(K mol of atoms)) |
| --- | --- | --- | --- | --- | --- | --- | --- |
| 30 | 0.687 | −0.03 | 1.54 | 0.45 | 1.69 | 0.853 | 1.264 |
| 40 | 0.635 | 0.16 | 2.16 | 0.99 | 2.84 | 0.855 | 2.302 |
| 50 | 0.627 | 0.51 | 2.71 | 1.64 | 4.24 | 0.859 | 3.473 |
| 75 | 0.656 | 1.81 | 4.11 | 3.36 | 8.37 | 0.875 | 6.555 |
| 100 | 0.689 | 3.25 | 5.54 | 4.93 | 12.66 | 0.901 | 9.451 |
| 125 | 0.713 | 4.60 | 6.85 | 6.28 | 16.60 | 0.938 | 11.974 |
| 150 | 0.730 | 5.77 | 7.97 | 7.42 | 19.99 | 0.983 | 14.095 |
| 200 | 0.750 | 7.57 | 9.65 | 9.12 | 25.14 | 1.097 | 17.278 |
| 250 | 0.761 | 8.78 | 10.75 | 10.26 | 28.59 | 1.232 | 19.405 |
| 300 | 0.767 | 9.61 | 11.48 | 11.02 | 30.90 | 1.381 | 20.846 |
| 350 | 0.771 | 10.18 | 11.98 | 11.54 | 32.50 | 1.540 | 21.851 |
| 400 | 0.773 | 10.58 | 12.33 | 11.91 | 33.62 | 1.705 | 22.575 |
| 450 | 0.775 | 10.88 | 12.58 | 12.18 | 34.44 | 1.876 | 23.113 |
| 500 | 0.776 | 11.10 | 12.77 | 12.38 | 35.06 | 2.049 | 23.525 |
| 600 | 0.778 | 11.40 | 13.03 | 12.65 | 35.89 | 2.404 | 24.111 |
| 700 | 0.779 | 11.59 | 13.19 | 12.82 | 36.41 | 2.766 | 24.508 |
| 800 | 0.779 | 11.71 | 13.30 | 12.93 | 36.76 | 3.132 | 24.798 |
| 900 | 0.780 | 11.80 | 13.37 | 13.01 | 37.00 | 3.501 | 25.024 |
| 1000 | 0.780 | 11.86 | 13.43 | 13.07 | 37.18 | 3.872 | 25.208 |

Under 30 K the mesh is too coarse for the few modes that count.

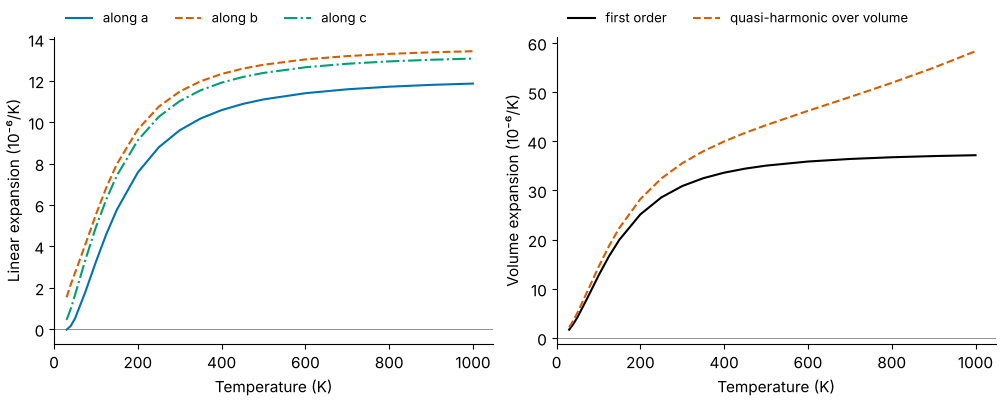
The coefficients of thermal expansion of F1, along the conventional cell's axes to first order (left) and of its volume (right). The quasi-harmonic curve ends where its least free energy leaves the volumes in the fit, or at 1,000 K.

### The quasi-harmonic approximation over volume

At each of these volumes the cell's shape and the atoms were relaxed in the static potential, and the phonons were calculated again. Energies are in meV per atom, the static one being measured from the static minimum.

| Change (%) | Volume (Å³/atom) | Static energy | Static pressure (GPa) | Lowest mode (THz) | Mean (THz) | Phonons' free energy at 0 K | 300 K | 600 K | 900 K | In the fit |
| --- | --- | --- | --- | --- | --- | --- | --- | --- | --- | --- |
| −3.5 | 14.058 | 3.46 | 2.236 | 0.32 | 9.061 | 56.21 | 24.10 | −71.71 | −205.46 | yes |
| −2.0 | 14.276 | 1.10 | 1.232 | 0.33 | 8.947 | 55.50 | 23.03 | −73.55 | −208.13 | yes |
| −1.0 | 14.422 | 0.27 | 0.601 | 0.33 | 8.873 | 55.04 | 22.31 | −74.79 | −209.94 | yes |
| 0.0 | 14.567 | 0.00 | 0.000 | 0.33 | 8.799 | 54.59 | 21.58 | −76.06 | −211.79 | yes |
| 1.0 | 14.713 | 0.27 | −0.571 | 0.33 | 8.726 | 54.13 | 20.83 | −77.36 | −213.68 | yes |
| 2.0 | 14.859 | 1.03 | −1.112 | 0.32 | 8.654 | 53.68 | 20.07 | −78.71 | −215.65 | yes |
| 3.5 | 15.077 | 3.07 | −1.870 | 0.32 | 8.548 | 53.03 | 18.93 | −80.73 | −218.60 | yes |
| 5.0 | 15.296 | 6.10 | −2.566 | 0.32 | 8.445 | 52.39 | 17.77 | −82.79 | −221.61 | yes |
| 7.0 | 15.587 | 11.54 | −3.403 | 0.31 | 8.311 | 51.55 | 16.18 | −85.65 | −225.81 | yes |
| 9.5 | 15.951 | 20.33 | −4.300 | 0.30 | 8.150 | 50.56 | 14.12 | −89.42 | −231.36 | yes |

The static energy is fitted by a third-order Birch–Murnaghan curve, which gives the calculated pressures within 0.03 GPa, and the phonons' free energy by a parabola, which misses it at 300 K by at most 0.013 meV per atom. Their sum F is least at the equilibrium volume. There B = V·∂²F/∂V², α = (∂s/∂V)/B with s the entropy, and Cp = Cv + T·V·B·α².

| T (K) | Volume (Å³/atom) | B (GPa) | α volume (10⁻⁶/K) | The same to first order | Cp (J/(K mol of atoms)) |
| --- | --- | --- | --- | --- | --- |
| 0 | 14.6920 | 57.0 | 0.0 | 0.0 | 0.000 |
| 50 | 14.6934 | 56.8 | 5.2 | 4.2 | 3.507 |
| 75 | 14.6958 | 56.7 | 9.8 | 8.4 | 6.617 |
| 100 | 14.7005 | 56.4 | 14.4 | 12.7 | 9.533 |
| 125 | 14.7067 | 56.1 | 18.7 | 16.6 | 12.069 |
| 150 | 14.7142 | 55.8 | 22.4 | 20.0 | 14.198 |
| 200 | 14.7327 | 55.1 | 28.3 | 25.1 | 17.387 |
| 250 | 14.7554 | 54.4 | 32.4 | 28.6 | 19.517 |
| 300 | 14.7805 | 53.7 | 35.6 | 30.9 | 20.961 |
| 350 | 14.8075 | 52.9 | 38.0 | 32.5 | 21.971 |
| 400 | 14.8364 | 52.1 | 40.0 | 33.6 | 22.705 |
| 450 | 14.8672 | 51.3 | 41.7 | 34.4 | 23.256 |
| 500 | 14.8984 | 50.5 | 43.3 | 35.1 | 23.686 |
| 600 | 14.9656 | 48.8 | 46.2 | 35.9 | 24.320 |
| 700 | 15.0367 | 47.1 | 49.0 | 36.4 | 24.782 |
| 800 | 15.1129 | 45.4 | 51.9 | 36.8 | 25.160 |
| 900 | 15.1938 | 43.6 | 55.0 | 37.0 | 25.497 |
| 1000 | 15.2800 | 41.7 | 58.3 | 37.2 | 25.822 |

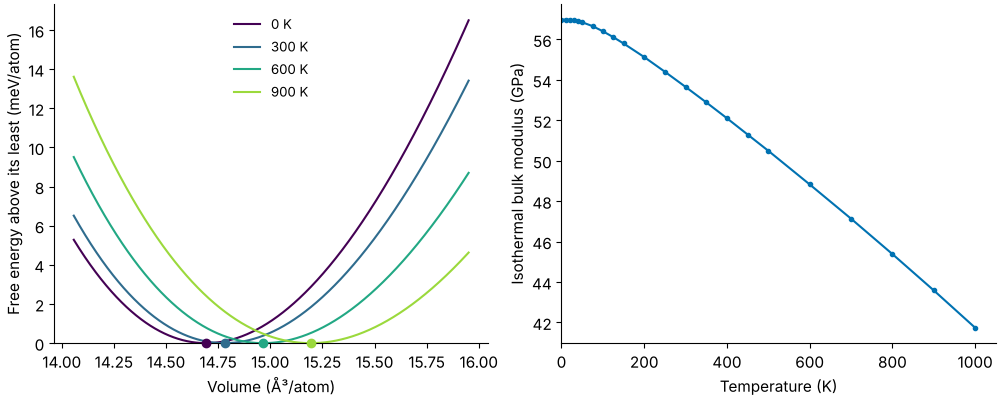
The fitted quasi-harmonic free energy of F1 against volume, each curve measured from its own lowest value, with a dot on each minimum that lies inside the range (left). The bulk modulus is the curvature at the minimum (right).

### Error bars

The first-order calculation was repeated with a supercell of 1232 atoms, a mesh of 8×4×4 and strains of ±1.0%. Its lowest mode is 0.43 THz. At 300 K the two runs give the following.

| Run | α along a (10⁻⁶/K) | along b | along c | α volume | γ = αBV/Cv | Static B (GPa) | Cp (J/(K mol of atoms)) | Entropy (J/(K mol of atoms)) |
| --- | --- | --- | --- | --- | --- | --- | --- | --- |
| Main | 9.61 | 11.48 | 11.02 | 30.90 | 0.77 | 58.55 | 20.85 | 22.89 |
| Repeated | 9.41 | 12.18 | 10.85 | 31.19 | 0.77 | 58.53 | 20.85 | 22.90 |

The fit over volume was repeated without an outer volume.

| Fit | B (GPa) | α volume (10⁻⁶/K) |
| --- | --- | --- |
| All volumes | 53.65 | 35.55 |
| Without the smallest | 53.81 | 35.37 |
| Without the largest | 53.79 | 35.43 |

The potential was tested against r²SCAN+rVV10 (with parallel spins, and U = 2.50 eV on Cr, from the calculation of U) in a cell of 56 atoms of F1, at rest and with every atom moved at random by about 0.06 Å along each axis, one way and then the opposite way. The part of the forces that changes sign is harmonic, and the part that keeps its sign is anharmonic.

| Part | DFT's rms force (eV/Å) | The potential's over DFT's, by least squares | Rms miss |
| --- | --- | --- | --- |
| Harmonic | 0.9693 | 1.00 | 6% |
| Anharmonic | 0.2707 | 0.99 | 4% |

Scaling each set of constants to match DFT gives a further row. The expansion goes as the cubic constants over the square of the harmonic ones, γ as their plain ratio, B as the harmonic ones, and the entropy as −1.5R times their logarithm.

| Value | Source | Arithmetic | Change |
| --- | --- | --- | --- |
| Volume expansion, first order (10⁻⁶/K) | supercell, mesh and strain | 31.19 − 30.90 | 0.29 |
| Volume expansion, first order (10⁻⁶/K) | the two theories | 35.55 − 30.90 | 4.65 |
| Volume expansion, first order (10⁻⁶/K) | the overall force ratio to DFT | 30.90 × (1.00²/0.99 − 1) | 0.31 |
| Volume expansion, quasi-harmonic over volume (10⁻⁶/K) | the two theories | 30.90 − 35.55 | −4.65 |
| Volume expansion, quasi-harmonic over volume (10⁻⁶/K) | the fit's range | 35.37 − 35.55 | −0.18 |
| Volume expansion, quasi-harmonic over volume (10⁻⁶/K) | the overall force ratio to DFT | 35.55 × (1.00²/0.99 − 1) | 0.36 |
| Grüneisen parameter, αBV/Cv | supercell, mesh and strain | 0.77 − 0.77 | 0.00 |
| Grüneisen parameter, αBV/Cv | the two theories | 4.65 × 0.0248, which is BV/Cv in 10⁶ K | 0.12 |
| Grüneisen parameter, αBV/Cv | the overall force ratio to DFT | 0.77 × (1.00/0.99 − 1) | 0.01 |
| Cp (J/(K mol of atoms)) | supercell, mesh and strain | 20.85 − 20.85 | 0.00 |
| Cp (J/(K mol of atoms)) | the expansion's bar | 2 × 4.67/30.90 × 0.15, which is Cp − Cv | 0.05 |
| Vibrational entropy (J/(K mol of atoms)) | supercell, mesh and strain | 22.90 − 22.89 | 0.01 |
| Vibrational entropy (J/(K mol of atoms)) | the overall force ratio to DFT | 1.5R × ln 1.00 | 0.00 |
| Static bulk modulus (GPa) | supercell, mesh and strain | 58.53 − 58.55 | −0.02 |
| Static bulk modulus (GPa) | the overall force ratio to DFT | 58.55 × (1/1.00 − 1) | 0.00 |
| Bulk modulus, quasi-harmonic over volume (GPa) | the fit's range | 53.81 − 53.65 | 0.16 |
| Bulk modulus, quasi-harmonic over volume (GPa) | the overall force ratio to DFT | 53.65 × (1/1.00 − 1) | 0.00 |

A value's bar is the root of the sum of the squares of its changes, and at least one in the last place that is printed.

## The polymorph's values

| At 300 K | Value | Error bar | The bar covers |
| --- | --- | --- | --- |
| Volume expansion, first order (10⁻⁶/K) | 30.9 | ±4.7 | supercell, mesh and strain; the two theories; the overall force ratio to DFT |
| Volume expansion, quasi-harmonic over volume (10⁻⁶/K) | 35.6 | ±4.7 | the two theories; the fit's range; the overall force ratio to DFT |
| Grüneisen parameter, αBV/Cv | 0.77 | ±0.12 | supercell, mesh and strain; the two theories; the overall force ratio to DFT |
| Cp (J/(K mol of atoms)) | 20.85 | ±0.05 | supercell, mesh and strain; the expansion's bar |
| Vibrational entropy (J/(K mol of atoms)) | 22.89 | ±0.01 | supercell, mesh and strain; the overall force ratio to DFT |
| Static bulk modulus (GPa) | 58.6 | ±0.1 | supercell, mesh and strain; the overall force ratio to DFT |
| Bulk modulus, quasi-harmonic over volume (GPa) | 53.7 | ±0.2 | the fit's range; the overall force ratio to DFT |
| Cp (J/(g K)) | 0.776 | ±0.002 | supercell, mesh and strain; the expansion's bar |
| Debye temperature of the hot limit, from the mean square frequency (K) | 616 | not calculated | nothing |

The linear expansion of F1 at 300 K, to first order and in 10⁻⁶/K, is:

| Run | Along a | Along b | Along c | Least principal value | Middle | Greatest |
| --- | --- | --- | --- | --- | --- | --- |
| Main | 9.6 | 11.5 | 11.0 | 6.4 | 10.3 | 14.1 |
| Repeated with other settings | 9.4 | 12.2 | 10.9 | 6.6 | 10.0 | 14.5 |

As a test, six supercells were drawn from the harmonic phonons' own distribution of displacements, with zero-point motion. This is the rms force that the harmonic constants miss in them, as a share of the whole, at the first of 100, 300 and 600 K where it passes 40%. The test's supercell is smaller than the phonons', and has harmonic constants of its own. A large share need not shift an element's mean frequency much.

| T (K) | All atoms of F1 | F | S | Ca | Sc | Cr |
| --- | --- | --- | --- | --- | --- | --- |
| 600 | 36% | 36% | 35% | 48% | 34% | 30% |

No bar covers anharmonicity beyond the quasi-harmonic level or the functional's error. The test against DFT enters only as overall ratios of the forces in a fixed cell, and strains nothing, so the potential's error can be far over these bars, most of all in the bulk modulus. The potential has no spins, so magnetic order, its heat capacity and its coupling to the lattice are left out. For Ca in F1 48% of the rms force isn't harmonic at 600 K, so that element's motion is rough from there. No separate long-range electric term is added to the phonons, so the splitting of longitudinal from transverse optical modes is missing at Γ and rough near it. Values above room temperature assume that the phase survives.
